# Inelastic neutron scattering: Ca5Mg4H14S2, polymorph F1

The nominal charges in Ca5Mg4H14S2 are Ca +2, Mg +2, H -1 and S -2.

The phonons here are calculated in the learned interatomic potential that was used for the structure search.

A neutron that creates a phonon loses that phonon's energy, so the scattering at each momentum transfer Q maps the spectrum. For one mode of angular frequency ω and eigenvector e, the strength is |Σ b·exp(−Q·U·Q/2)·(Q·e)/√m|²·(n + 1)·ħ/(2ω). Σ runs over the primitive cell's N atoms, b is the natural element's coherent scattering length in pymatgen's table, U the atom's mean square displacement, m its mass and n the mode's occupation. The dynamical matrix is taken at Q with the atoms' positions in its phases, so e already holds the phase factor through which the atoms interfere. S(Q, E) is the sum of the strengths in an energy bin, averaged over the directions of Q, and divided by N and by the bin's width. Modes under 0.1 THz are left out.

Polymorph F1's values are those of ordering F1-1 (P1, 50 atoms) alone. It stands for 100% of the weight at 300 K, which is its own and that of any other orderings that weren't calculated and are assigned to it. It is periodic, so disorder among the sites isn't included.

## Polymorph F1

The phonons are the learned potential's, from a supercell of 3350 atoms. In each of 40 shells of Q, 0.25 1/Å thick, 100 vectors were drawn at random. The table gives S(Q, E) in thousandths of fm² per meV and atom, averaged over ranges of Q in 1/Å. Empty rows are skipped. Below the optical modes the scattering comes from few of the vectors, and is the least sure. Warming fills the low modes, but its thermal factor also weakens every one-phonon line, so the warm spectrum can lie under the cold one at high energies.

| Energy (meV) | 20 K, Q 0 to 2 | 20 K, Q 2 to 4 | 20 K, Q 4 to 6 | 20 K, Q 6 to 8 | 20 K, Q 8 to 10 | 300 K, Q 2 to 10 |
| --- | --- | --- | --- | --- | --- | --- |
| 0.0 to 2.6 | 0.1 | 1.4 | 0.9 | 1.4 | 5.8 | 16.3 |
| 2.6 to 5.2 | 0.1 | 1.8 | 5.0 | 7.0 | 8.3 | 24.4 |
| 5.2 to 7.8 | 0.6 | 10.8 | 27.1 | 36.5 | 46.7 | 68.8 |
| 7.8 to 10.4 | 0.6 | 8.7 | 24.9 | 29.7 | 45.6 | 56.6 |
| 10.4 to 13.0 | 0.9 | 12.0 | 30.2 | 45.5 | 61.0 | 67.0 |
| 13.0 to 15.6 | 1.6 | 15.1 | 37.2 | 55.9 | 80.0 | 74.0 |
| 15.6 to 18.2 | 2.0 | 15.0 | 38.5 | 58.1 | 85.1 | 69.3 |
| 18.2 to 20.9 | 2.2 | 14.6 | 40.7 | 62.1 | 86.9 | 66.2 |
| 20.9 to 23.5 | 2.1 | 13.5 | 35.8 | 56.1 | 79.8 | 55.9 |
| 23.5 to 26.1 | 1.5 | 11.1 | 29.4 | 45.3 | 65.5 | 42.9 |
| 26.1 to 28.7 | 1.4 | 10.6 | 26.7 | 41.0 | 58.0 | 36.4 |
| 28.7 to 31.3 | 1.2 | 9.6 | 23.3 | 35.3 | 51.1 | 30.5 |
| 31.3 to 33.9 | 1.0 | 7.2 | 17.3 | 26.2 | 39.1 | 22.2 |
| 33.9 to 36.5 | 1.1 | 6.7 | 15.9 | 25.4 | 38.3 | 20.8 |
| 36.5 to 39.1 | 1.0 | 6.9 | 15.5 | 25.0 | 37.0 | 19.5 |
| 39.1 to 41.7 | 0.6 | 4.0 | 9.0 | 15.4 | 22.3 | 11.3 |
| 41.7 to 44.3 | 0.0 | 0.3 | 0.6 | 0.8 | 1.4 | 0.7 |
| 49.5 to 52.1 | 0.1 | 1.6 | 3.0 | 2.3 | 2.3 | 1.9 |
| 52.1 to 54.7 | 0.5 | 8.5 | 13.5 | 15.6 | 11.4 | 9.2 |
| 54.7 to 57.3 | 0.3 | 5.2 | 11.0 | 10.5 | 7.7 | 6.4 |
| 57.3 to 60.0 | 0.3 | 4.9 | 9.7 | 8.5 | 6.8 | 5.5 |
| 60.0 to 62.6 | 0.3 | 5.5 | 9.6 | 9.5 | 8.0 | 5.8 |
| 62.6 to 65.2 | 0.5 | 7.7 | 14.4 | 14.7 | 12.1 | 9.1 |
| 65.2 to 67.8 | 0.4 | 7.5 | 12.6 | 13.9 | 10.2 | 8.0 |
| 67.8 to 70.4 | 0.1 | 1.0 | 2.5 | 2.1 | 1.8 | 1.5 |
| 70.4 to 73.0 | 0.2 | 3.0 | 5.4 | 5.8 | 4.5 | 3.7 |
| 73.0 to 75.6 | 0.3 | 5.1 | 8.4 | 9.7 | 7.6 | 5.9 |
| 75.6 to 78.2 | 0.4 | 7.2 | 12.8 | 13.9 | 10.9 | 8.6 |
| 78.2 to 80.8 | 0.5 | 9.8 | 16.8 | 18.8 | 16.4 | 12.3 |
| 80.8 to 83.4 | 0.4 | 6.4 | 11.1 | 11.9 | 10.9 | 7.8 |
| 83.4 to 86.0 | 0.4 | 8.2 | 13.5 | 17.2 | 13.4 | 10.7 |
| 86.0 to 88.6 | 0.6 | 10.6 | 19.1 | 20.9 | 18.5 | 14.0 |
| 88.6 to 91.2 | 0.8 | 12.4 | 22.5 | 27.0 | 23.1 | 17.5 |
| 91.2 to 93.8 | 1.1 | 14.8 | 26.7 | 33.0 | 27.2 | 20.8 |
| 93.8 to 96.5 | 0.7 | 10.6 | 20.3 | 23.1 | 19.6 | 15.0 |
| 96.5 to 99.1 | 1.0 | 12.2 | 22.8 | 27.1 | 23.4 | 17.4 |
| 99.1 to 101.7 | 1.4 | 15.1 | 28.4 | 35.1 | 28.4 | 21.9 |
| 101.7 to 104.3 | 1.6 | 13.4 | 28.9 | 31.7 | 28.6 | 21.0 |
| 104.3 to 106.9 | 1.5 | 11.2 | 24.4 | 26.3 | 25.1 | 17.7 |
| 106.9 to 109.5 | 1.6 | 10.9 | 21.1 | 25.6 | 22.0 | 16.1 |
| 109.5 to 112.1 | 1.8 | 11.9 | 22.6 | 26.8 | 24.6 | 17.3 |
| 112.1 to 114.7 | 2.3 | 14.3 | 27.0 | 32.5 | 28.4 | 20.8 |
| 114.7 to 117.3 | 2.6 | 14.3 | 28.0 | 36.0 | 30.8 | 22.2 |
| 117.3 to 119.9 | 3.2 | 17.6 | 35.4 | 44.6 | 40.5 | 28.2 |
| 119.9 to 122.5 | 2.3 | 11.7 | 22.4 | 27.9 | 25.1 | 17.7 |
| 122.5 to 125.1 | 1.8 | 8.6 | 17.3 | 21.9 | 18.6 | 13.5 |
| 125.1 to 127.7 | 2.6 | 12.6 | 26.2 | 34.1 | 29.8 | 21.1 |
| 127.7 to 130.3 | 3.3 | 14.9 | 31.4 | 38.5 | 35.6 | 24.6 |
| 130.3 to 132.9 | 2.3 | 11.0 | 22.3 | 28.4 | 25.9 | 17.9 |
| 132.9 to 135.6 | 2.3 | 9.5 | 20.1 | 24.0 | 23.3 | 15.5 |
| 135.6 to 138.2 | 2.8 | 12.0 | 23.3 | 31.4 | 27.7 | 19.3 |
| 138.2 to 140.8 | 1.9 | 8.4 | 18.3 | 24.8 | 22.0 | 15.2 |
| 140.8 to 143.4 | 1.3 | 5.8 | 11.8 | 16.3 | 15.5 | 10.3 |
| 143.4 to 146.0 | 2.5 | 10.2 | 20.3 | 27.7 | 25.7 | 17.5 |
| 146.0 to 148.6 | 1.8 | 7.8 | 16.5 | 20.4 | 19.3 | 12.8 |
| 148.6 to 151.2 | 1.9 | 7.7 | 17.3 | 21.8 | 20.7 | 13.4 |
| 151.2 to 153.8 | 1.0 | 4.9 | 8.9 | 13.5 | 11.7 | 7.7 |
| 153.8 to 156.4 | 1.2 | 5.6 | 11.2 | 14.5 | 13.8 | 9.1 |
| 156.4 to 159.0 | 1.3 | 5.5 | 10.3 | 14.9 | 15.1 | 9.2 |
| 159.0 to 161.6 | 0.7 | 2.6 | 5.0 | 6.0 | 6.2 | 4.0 |
| 161.6 to 164.2 | 1.0 | 2.7 | 6.2 | 8.6 | 8.8 | 5.4 |
| 164.2 to 166.8 | 1.8 | 6.5 | 14.5 | 19.5 | 19.7 | 11.9 |
| 166.8 to 169.4 | 0.8 | 3.3 | 6.5 | 9.7 | 10.4 | 6.2 |
| 182.5 to 185.1 | 0.5 | 2.9 | 6.8 | 8.5 | 8.1 | 5.3 |
| 187.7 to 190.3 | 0.6 | 2.5 | 6.2 | 8.1 | 8.1 | 5.2 |
| 190.3 to 192.9 | 0.2 | 0.7 | 1.5 | 1.8 | 2.0 | 1.2 |
| 192.9 to 195.5 | 0.6 | 2.1 | 4.7 | 6.5 | 6.2 | 4.0 |
| 208.5 to 211.1 | 0.6 | 2.4 | 5.4 | 6.9 | 6.3 | 4.0 |

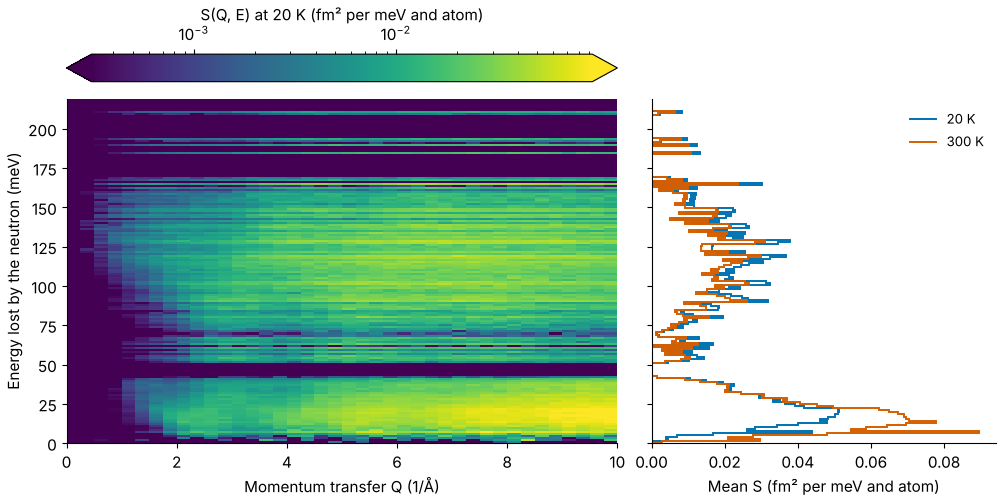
The coherent one-phonon scattering by a powder of F1 at 20 K (left, on a logarithmic scale), and its mean over Q from 2 to 10 1/Å at two temperatures (right). The speckle comes from sampling 100 vectors in each shell of Q.

These are the peaks of the mean spectrum at 20 K. A peak is a bin, 1.30 meV wide, that stands over three combined standard errors above the dip between it and any higher one. The search starts after the first bin that lies wholly above 0.1 THz, and at most the ten highest are listed.

| Energy (meV) | THz | S (fm² per meV and atom) | Standard error of S over ten batches of directions |
| --- | --- | --- | --- |
| 7.2 | 1.73 | 0.0439 | ±0.0014 |
| 20.2 | 4.88 | 0.0513 | ±0.0006 |
| 28.0 | 6.78 | 0.0351 | ±0.0004 |
| 90.6 | 21.90 | 0.0319 | ±0.0006 |
| 101.0 | 24.42 | 0.0323 | ±0.0007 |
| 115.3 | 27.89 | 0.0306 | ±0.0007 |
| 119.3 | 28.84 | 0.0368 | ±0.0007 |
| 128.4 | 31.04 | 0.0379 | ±0.0007 |
| 137.5 | 33.25 | 0.0265 | ±0.0004 |
| 164.9 | 39.87 | 0.0301 | ±0.0008 |

## Limits

As a test, six supercells were drawn from the harmonic phonons' own distribution of displacements, with zero-point motion. This is the rms force that the harmonic constants miss in them, as a share of the whole, at the first of 100, 300 and 600 K where it passes 40%. The test's supercell is smaller than the phonons', and has harmonic constants of its own. A large share need not shift an element's mean frequency much.

| T (K) | All atoms of F1 | H | Mg | S | Ca |
| --- | --- | --- | --- | --- | --- |
| 100 | 35% | 31% | 44% | 23% | 39% |
| 300 | 45% | 41% | 58% | 27% | 41% |

The bars cover the sampling alone. Incoherent scattering, absorption, scattering by several phonons and the modes' widths are left out, as is which Q and E an instrument can reach. In F1 45% of the rms force at 300 K isn't harmonic, so its values at that temperature and above are rough. For Mg in F1 44% of the rms force isn't harmonic at 100 K, so that element's motion is rough from there. No separate long-range electric term is added to the phonons, so the splitting of longitudinal from transverse optical modes is missing at Γ and rough near it. Ordinary hydrogen scatters mostly incoherently, so a measured spectrum would follow its own motion instead.
